# The vibrations of Cs3MgZnNiF9

The nominal charges in Cs3MgZnNiF9 are Cs +1, Mg +2, Zn +2, Ni +2 and F -1. These are the harmonic vibrations of its low states, in a learned interatomic potential.

## S1, at 0.0 meV/atom

Harmonic phonons, in a supercell of 120 atoms: the mean frequency is 6.83 THz and the highest 14.59 THz.
At the few wave vectors tested for instability, no mode lies below 0.3i THz.
The zero-point energy is 42.4 meV/atom. The vibrational free energy is -3.2 meV/atom at 300 K and -278.4 at 900 K, with entropies of 3.50 and 6.63 k per atom.

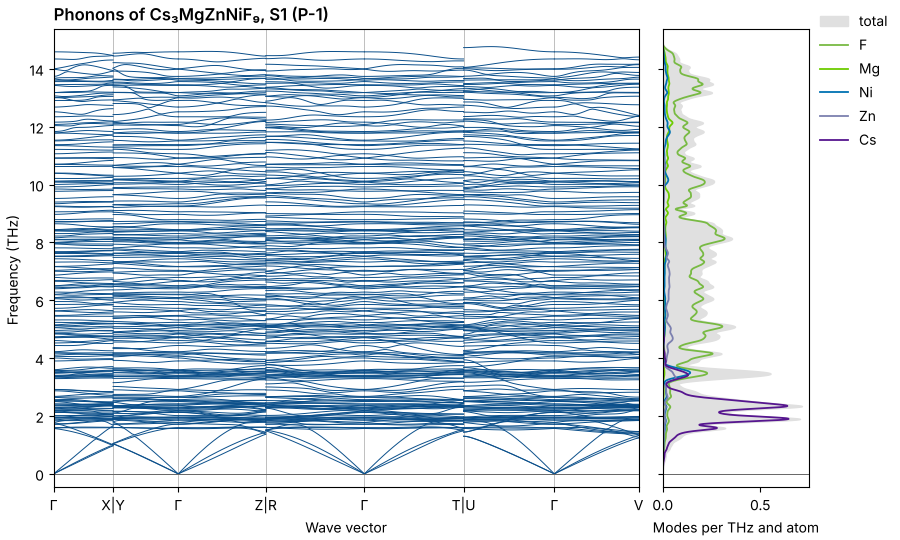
The phonon dispersion of S1, the lowest state, and its density of states by element, from finite displacements in a supercell of 480 atoms in the learned potential, with no splitting of longitudinal and transverse optical modes at Γ. No branch is imaginary. The top tenth of the frequency range, which ends near 14.8 THz, is 74% F and 16% Mg by kinetic energy, and the lowest 15% of the modes are 85% Cs.

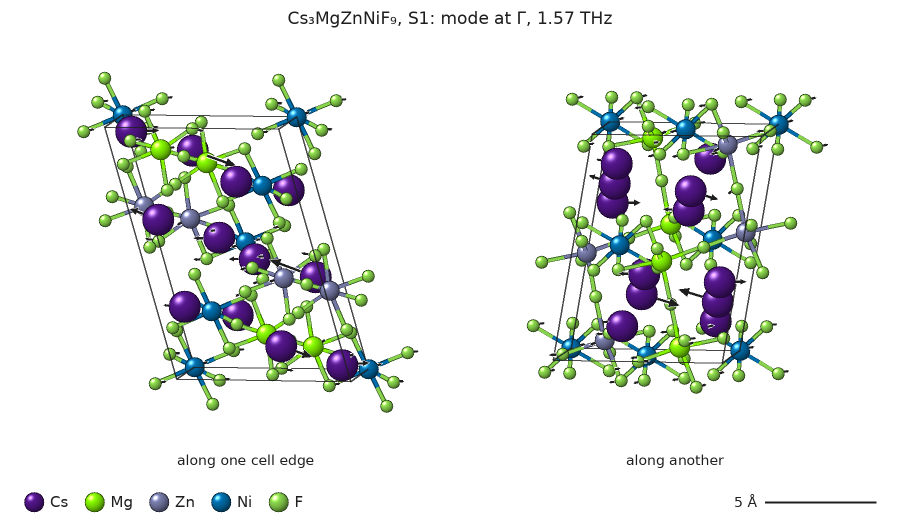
The lowest optical mode at Γ, in S1: 1.57 THz (52 cm⁻¹). By kinetic energy it is 93% Cs. The arrows give the atoms' displacements, much enlarged and seen along two edges of the cell. Those under 15% of the largest are left out.

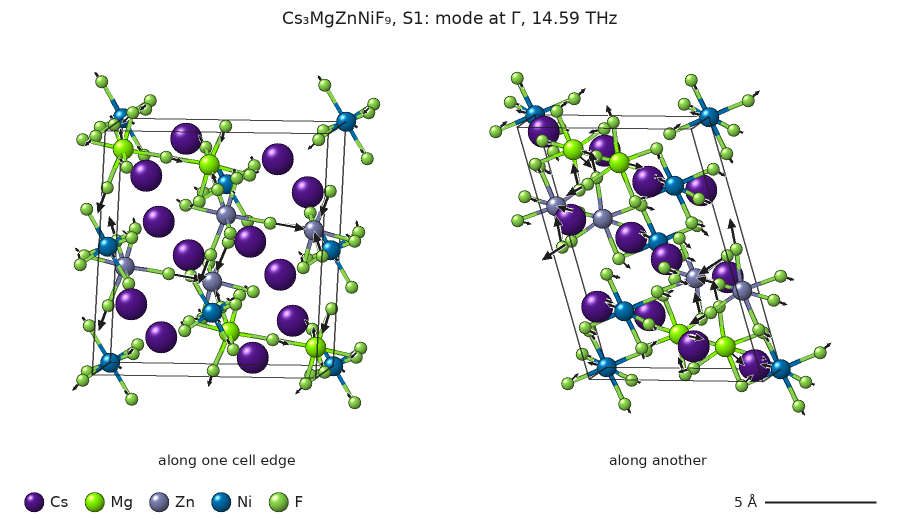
The highest mode at Γ, in S1: 14.59 THz (487 cm⁻¹). By kinetic energy it is 76% F, 12% Mg and 11% Ni. The arrows give the atoms' displacements, much enlarged and seen along two edges of the cell. Those under 15% of the largest are left out.
